# The search for the structures of In2Ni3Si3

The nominal charges in In2Ni3Si3 are In +3, Ni +2 and Si -4. A search relaxed 36120 starts, in cells of up to 64 atoms, and found 3585 distinct states, numbered from the lowest. These energies come from a learned interatomic potential, not from DFT, and are for static structures at zero pressure. They are in meV per atom above the lowest state. A structure is given by its space group, its conventional cell in Å and degrees, and one atom of each site, with its Wyckoff position and fractional coordinates. Wave vectors and meshes refer to the primitive cell that was calculated, which isn't always the one printed. An atom's neighbours are those within 1.2 times the distance of its nearest, with each distance scaled by the two atoms' covalent radii, and any within the sum of those radii.

## The course of the search

Of the states, 2 lie within 5 meV/atom of the lowest, 8 within 10, 167 within 25, 827 within 50 and 2058 within 100. After the first search, 3 more lineages each began from starts of their own, and then all were merged. Before the merger the first search ended at +26.5 meV/atom, and the others at +7.6, +34.9 and +17.6. No start reached the lowest state directly: it came from changing or reordering another, so a lower state may well exist. Within 50 meV/atom of it, starts reached 827 states, 565 of them only once and 89 twice. By the Chao1 estimate about 1770 more in that range were missed.

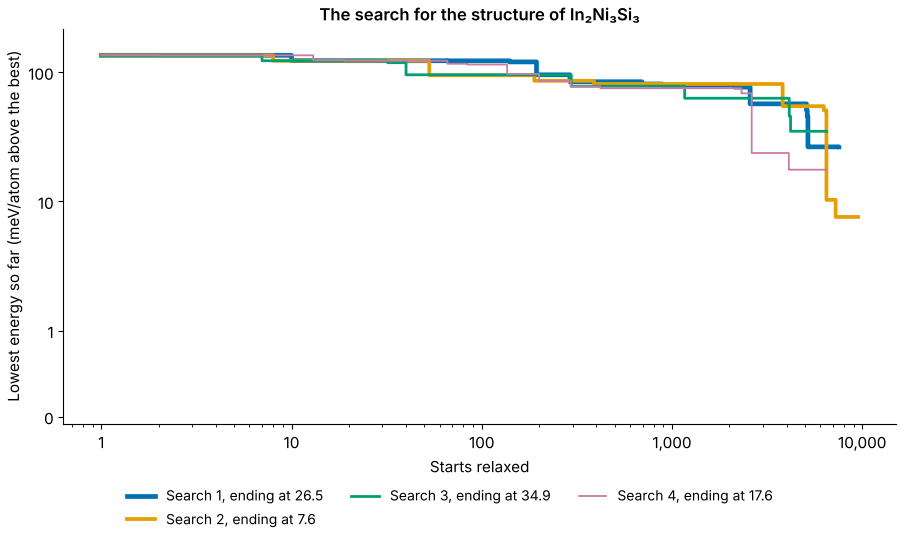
The lowest energy against the number of starts in 4 independent searches, which ended at 26.5, 7.6, 34.9 and 17.6 meV/atom above the lowest state. They were then merged, and 5,940 more starts, not shown, lowered it by 7.6 meV/atom. The energy axis is linear up to 1 meV/atom and logarithmic above.

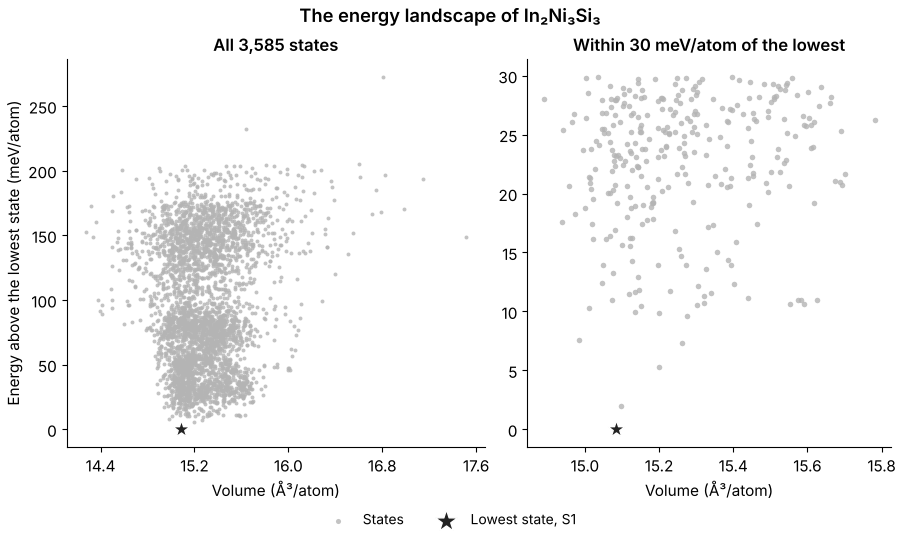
The energy and volume of the 3,585 states that the search relaxed fully, of which 299 lie within 30 meV/atom of the lowest. The lowest, S1, has space group P-1 and 15.08 Å³/atom. Only the lower starts were followed to the end, so high states are under-counted.

## The low-lying structures

S1, with 32 atoms in the cell that was calculated:
P-1; a 3.763, b 4.745, c 27.085, α 87.6, β 87.4, γ 89.7
In 2i 0.753 0.731 0.485
In 2i 0.761 0.259 0.014
In 2i 0.134 0.546 0.877
In 2i 0.350 0.926 0.093
Si 2i 0.696 0.171 0.668
Si 2i 0.787 0.345 0.382
Si 2i 0.728 0.950 0.576
Si 2i 0.322 0.357 0.279
Si 2i 0.162 0.157 0.771
Si 2i 0.352 0.137 0.186
Ni 2i 0.216 0.151 0.611
Ni 2i 0.187 0.406 0.695
Ni 2i 0.188 0.906 0.694
Ni 2i 0.274 0.533 0.421
Ni 2i 0.842 0.337 0.223
Ni 2i 0.649 0.348 0.809
In has 0 to 3 Si at 2.71–3.48 Å (uncounted ones from 3.41); Ni has 4 to 6 Si at 2.29–2.69 Å (uncounted ones from 2.76); Si–Si contacts of 2.57 Å.
Volume 15.08 Å³/atom. Energy 0.0 meV/atom.
By those neighbours, the In polyhedra share corners and edges with one another and form isolated groups and chains; the Ni polyhedra share corners, edges and faces with one another and form sheets. All the bonds between cations and anions together form isolated groups and sheets.

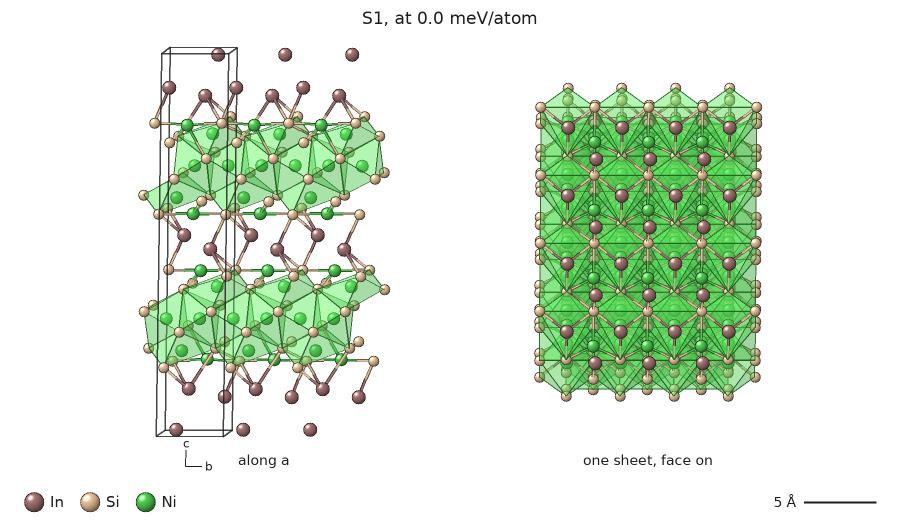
S1, at 0.0 meV/atom, seen along a (left) and as one sheet, face on (right), with its conventional cell outlined. Polyhedra are drawn round Ni where four to nine neighbours enclose it.

S2, with 32 atoms in the cell that was calculated:
P1; a 3.760, b 4.738, c 27.218, α 93.7, β 93.2, γ 90.2
In 0.263 0.206 0.487
In 0.776 0.672 0.516
In 0.262 0.198 0.010
In 0.779 0.673 0.993
In 0.916 0.439 0.880
In 0.124 0.439 0.124
In 0.633 0.938 0.096
In 0.410 0.940 0.907
Si 0.337 0.791 0.670
Si 0.702 0.087 0.334
Si 0.222 0.578 0.384
Si 0.817 0.300 0.620
Si 0.301 0.000 0.578
Si 0.738 0.879 0.426
Si 0.681 0.552 0.281
Si 0.357 0.327 0.722
Si 0.877 0.818 0.773
Si 0.162 0.060 0.231
Si 0.644 0.758 0.190
Si 0.395 0.120 0.813
Ni 0.815 0.803 0.613
Ni 0.224 0.076 0.391
Ni 0.847 0.560 0.696
Ni 0.847 0.059 0.696
Ni 0.738 0.396 0.424
Ni 0.301 0.483 0.580
Ni 0.158 0.562 0.225
Ni 0.880 0.316 0.778
Ni 0.192 0.319 0.308
Ni 0.192 0.819 0.308
Ni 0.392 0.636 0.812
Ni 0.646 0.242 0.192
In has 0 to 3 Si at 2.71–3.51 Å (uncounted ones from 3.42); Ni has 4 or 6 Si at 2.29–2.45 Å; Si–Si contacts of 2.57–2.58 Å.
Volume 15.10 Å³/atom. Energy +2.0 meV/atom.
By those neighbours, the In polyhedra share corners and edges with one another and form isolated groups and chains; the Ni polyhedra share corners, edges and faces with one another and form sheets. All the bonds between cations and anions together form isolated groups and sheets.

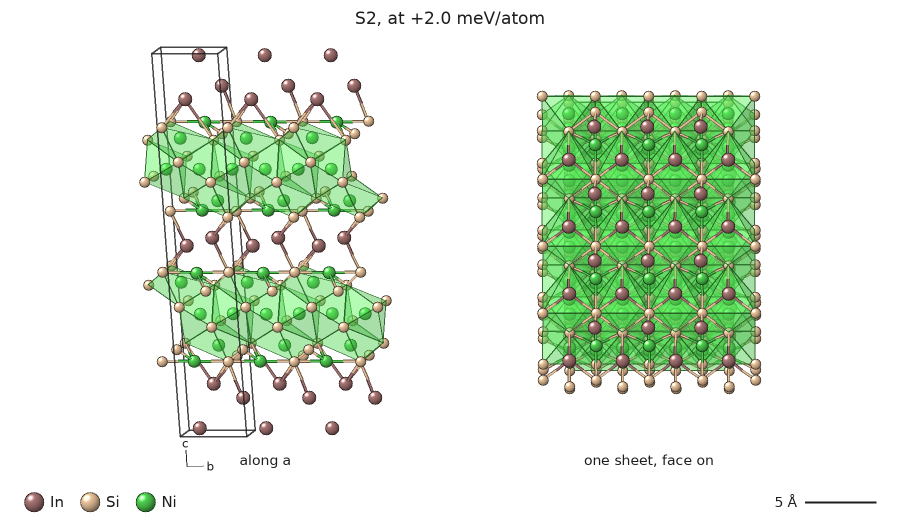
S2, at +2.0 meV/atom, seen along a (left) and as one sheet, face on (right), with its conventional cell outlined. Polyhedra are drawn round Ni where four to nine neighbours enclose it.

S3, with 64 atoms in the cell that was calculated:
P1; a 3.765, b 4.742, c 54.539, α 88.2, β 88.0, γ 90.0
In 0.615 0.958 0.231
In 0.108 0.498 0.246
In 0.943 0.294 0.578
In 0.993 0.950 0.475
In 0.018 0.769 0.424
In 0.210 0.157 0.035
In 0.704 0.680 0.052
In 0.509 0.320 0.443
In 0.855 0.567 0.756
In 0.348 0.107 0.771
In 0.480 0.531 0.501
In 0.235 0.652 0.001
In 0.259 0.402 0.950
In 0.967 0.112 0.527
In 0.452 0.743 0.559
In 0.752 0.944 0.966
Si 0.569 0.410 0.322
Si 0.153 0.047 0.155
Si 0.640 0.566 0.180
Si 0.082 0.890 0.297
Si 0.592 0.182 0.276
Si 0.130 0.274 0.201
Si 0.166 0.573 0.128
Si 0.556 0.884 0.349
Si 0.044 0.398 0.373
Si 0.678 0.059 0.104
Si 0.189 0.347 0.082
Si 0.533 0.110 0.395
Si 0.810 0.019 0.847
Si 0.393 0.655 0.680
Si 0.880 0.174 0.705
Si 0.322 0.500 0.822
Si 0.833 0.793 0.801
Si 0.370 0.882 0.726
Si 0.406 0.180 0.653
Si 0.797 0.494 0.874
Si 0.285 0.009 0.898
Si 0.918 0.666 0.629
Si 0.429 0.953 0.607
Si 0.774 0.720 0.920
Ni 0.084 0.386 0.294
Ni 0.639 0.070 0.183
Ni 0.063 0.646 0.335
Ni 0.063 0.146 0.335
Ni 0.131 0.756 0.200
Ni 0.592 0.700 0.278
Ni 0.679 0.550 0.101
Ni 0.042 0.909 0.376
Ni 0.659 0.811 0.142
Ni 0.659 0.311 0.142
Ni 0.535 0.594 0.391
Ni 0.187 0.862 0.086
Ni 0.324 0.996 0.819
Ni 0.879 0.679 0.708
Ni 0.304 0.256 0.860
Ni 0.304 0.756 0.860
Ni 0.371 0.365 0.725
Ni 0.832 0.310 0.802
Ni 0.919 0.155 0.626
Ni 0.284 0.518 0.901
Ni 0.899 0.418 0.667
Ni 0.899 0.918 0.667
Ni 0.776 0.204 0.916
Ni 0.427 0.470 0.611
In has 0 to 3 Si at 2.71–3.44 Å (uncounted ones from 3.41); Ni has 4 to 6 Si at 2.29–2.67 Å (uncounted ones from 2.75); Si–Si contacts of 2.58 Å.
Volume 15.20 Å³/atom. Energy +5.3 meV/atom.
By those neighbours, the In polyhedra share corners and edges with one another and form isolated groups and chains; the Ni polyhedra share corners, edges and faces with one another and form sheets. All the bonds between cations and anions together form isolated groups and sheets.

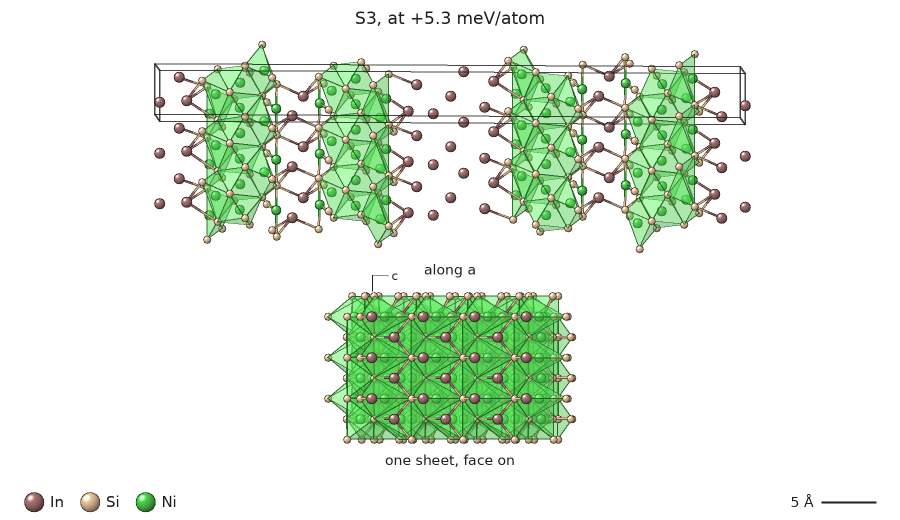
S3, at +5.3 meV/atom, seen along a (above) and as one sheet, face on (below), with its conventional cell outlined. Polyhedra are drawn round Ni where four to nine neighbours enclose it.

S4, with 64 atoms in the cell that was calculated:
P1; a 4.789, b 7.510, c 27.174, α 91.6, β 90.6, γ 90.1
In 0.489 0.234 0.498
In 0.834 0.711 0.951
In 0.146 0.755 0.045
In 0.036 0.186 0.052
In 0.305 0.202 0.149
In 0.260 0.535 0.882
In 0.674 0.265 0.847
In 0.719 0.931 0.114
In 0.494 0.020 0.988
In 0.489 0.734 0.498
In 0.945 0.280 0.944
In 0.487 0.446 0.009
In 0.271 0.692 0.150
In 0.231 0.999 0.882
In 0.708 0.774 0.846
In 0.748 0.467 0.114
Si 0.713 0.969 0.355
Si 0.265 0.498 0.641
Si 0.755 0.244 0.594
Si 0.223 0.223 0.403
Si 0.965 0.979 0.453
Si 0.013 0.488 0.543
Si 0.754 0.504 0.696
Si 0.224 0.963 0.301
Si 0.690 0.206 0.253
Si 0.289 0.260 0.743
Si 0.010 0.514 0.788
Si 0.969 0.953 0.209
Si 0.714 0.468 0.355
Si 0.265 0.999 0.641
Si 0.755 0.744 0.593
Si 0.223 0.723 0.403
Si 0.965 0.479 0.453
Si 0.013 0.988 0.543
Si 0.754 0.004 0.695
Si 0.224 0.463 0.301
Si 0.692 0.708 0.253
Si 0.287 0.759 0.743
Si 0.009 0.015 0.786
Si 0.969 0.452 0.210
Ni 0.757 0.225 0.413
Ni 0.221 0.242 0.583
Ni 0.465 0.215 0.329
Ni 0.963 0.215 0.328
Ni 0.535 0.490 0.564
Ni 0.443 0.977 0.432
Ni 0.798 0.260 0.751
Ni 0.180 0.206 0.245
Ni 0.513 0.252 0.667
Ni 0.015 0.252 0.668
Ni 0.489 0.952 0.216
Ni 0.490 0.514 0.780
Ni 0.757 0.725 0.413
Ni 0.221 0.742 0.583
Ni 0.466 0.716 0.330
Ni 0.964 0.716 0.328
Ni 0.535 0.991 0.564
Ni 0.443 0.476 0.432
Ni 0.797 0.761 0.750
Ni 0.182 0.706 0.246
Ni 0.513 0.751 0.667
Ni 0.015 0.751 0.668
Ni 0.491 0.454 0.215
Ni 0.487 0.013 0.781
In has 0 to 10 Si at 2.81–3.43 Å; Ni has 5 or 6 Si at 2.25–2.67 Å; Si–Si contacts of 2.45 Å.
Volume 15.26 Å³/atom. Energy +7.3 meV/atom.
By those neighbours, the In polyhedra share corners, edges and faces with one another and form isolated groups, chains and sheets; the Ni polyhedra share corners, edges and faces with one another and form sheets. All the bonds between cations and anions together form isolated groups and sheets.

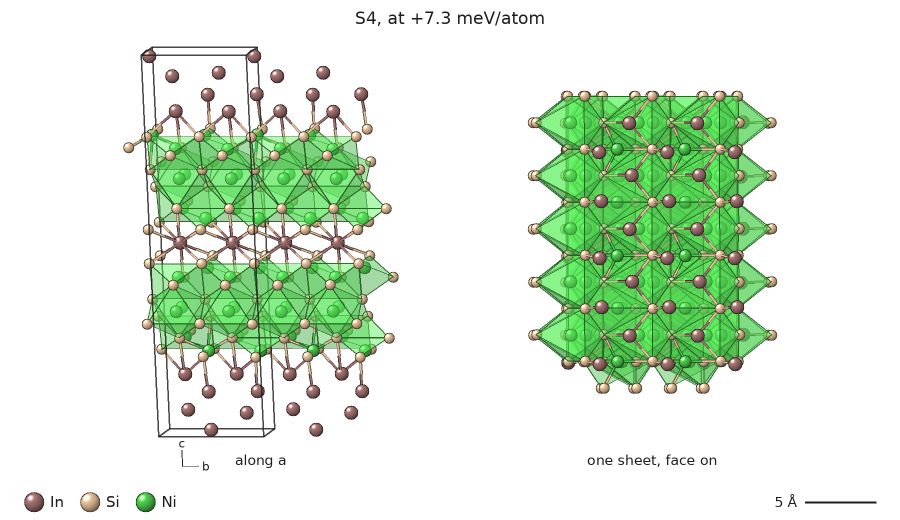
S4, at +7.3 meV/atom, seen along a (left) and as one sheet, face on (right), with its conventional cell outlined. Polyhedra are drawn round Ni where four to nine neighbours enclose it.

S5, with 16 atoms in the cell that was calculated:
C2/m; a 26.655, b 3.773, c 4.771, α 90.0, β 92.1, γ 90.0
In 4i 0.286 0.000 0.668
In 4i 0.183 0.000 0.874
Si 4i 0.027 0.500 0.764
Si 4i 0.423 0.500 0.751
Si 4i 0.120 0.500 0.543
Ni 4i 0.084 0.000 0.742
Ni 2a 0.000 0.000 0.000
Ni 2c 0.000 0.000 0.500
Ni 4i 0.385 0.000 0.942
In has 1 or 3 Si at 2.72–3.38 Å; Ni has 5 or 6 Si at 2.31–2.69 Å.
Volume 14.98 Å³/atom. Energy +7.6 meV/atom.
By those neighbours, the In polyhedra share corners with one another and form chains; the Ni polyhedra share corners, edges and faces with one another and form sheets. All the bonds between cations and anions together form sheets.

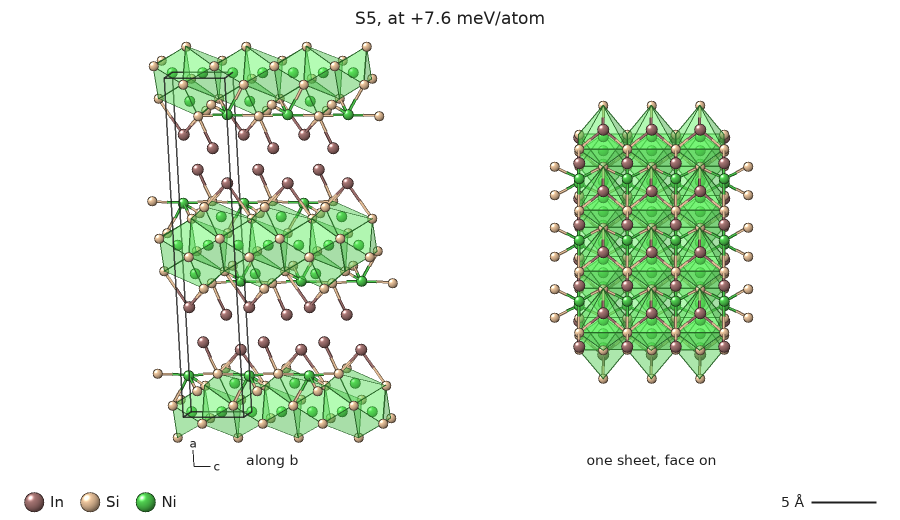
S5, at +7.6 meV/atom, seen along b (left) and as one sheet, face on (right), with its conventional cell outlined. Polyhedra are drawn round Ni where four to nine neighbours enclose it.

S6, with 64 atoms in the cell that was calculated:
P-1; a 6.048, b 6.049, c 27.597, α 89.0, β 84.2, γ 76.7
In 2i 0.527 0.294 0.035
In 2i 0.974 0.205 0.965
In 2i 0.465 0.182 0.934
In 2i 0.036 0.318 0.066
In 2i 0.986 0.946 0.549
In 2i 0.576 0.493 0.451
In 2i 0.531 0.996 0.426
In 2i 0.937 0.472 0.572
Si 2i 0.824 0.966 0.782
Si 2i 0.675 0.534 0.218
Si 2i 0.686 0.020 0.169
Si 2i 0.814 0.479 0.831
Si 2i 0.902 0.088 0.873
Si 2i 0.598 0.412 0.126
Si 2i 0.393 0.278 0.270
Si 2i 0.107 0.223 0.730
Si 2i 0.618 0.208 0.680
Si 2i 0.883 0.293 0.320
Si 2i 0.471 0.400 0.361
Si 2i 0.030 0.099 0.639
Ni 2i 0.564 0.234 0.838
Ni 2i 0.935 0.267 0.162
Ni 2i 0.466 0.094 0.756
Ni 2i 0.716 0.344 0.756
Ni 2i 0.354 0.170 0.131
Ni 2i 0.146 0.330 0.869
Ni 2i 0.633 0.046 0.325
Ni 2i 0.867 0.455 0.675
Ni 2i 0.034 0.406 0.244
Ni 2i 0.785 0.156 0.244
Ni 2i 0.785 0.858 0.643
Ni 2i 0.714 0.643 0.357
In has 1 to 3 Si at 2.73–3.49 Å; Ni has 5 or 6 Si at 2.30–2.72 Å; Si–Si contacts of 2.57–2.59 Å.
Volume 15.28 Å³/atom. Energy +9.6 meV/atom.
By those neighbours, the In polyhedra share corners with one another and form chains; the Ni polyhedra share corners, edges and faces with one another and form sheets. All the bonds between cations and anions together form sheets.

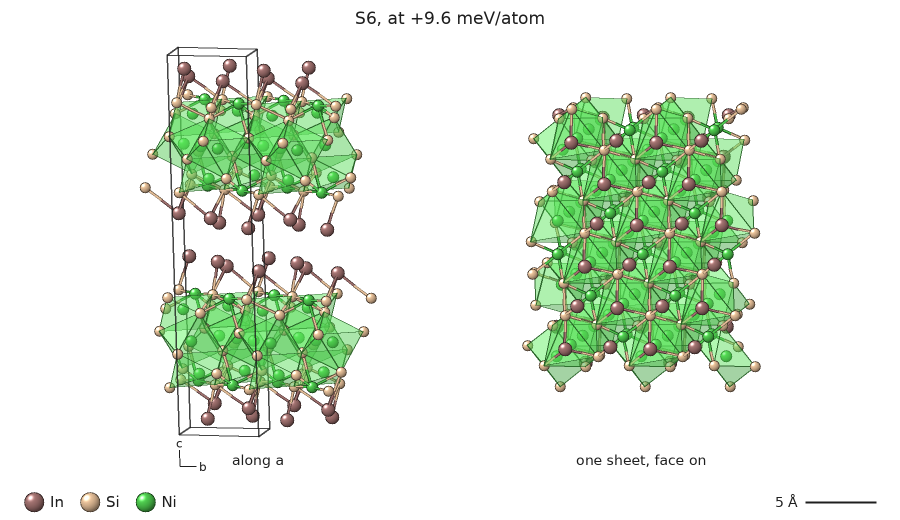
S6, at +9.6 meV/atom, seen along a (left) and as one sheet, face on (right), with its conventional cell outlined. Polyhedra are drawn round Ni where four to nine neighbours enclose it.

S7, with 32 atoms in the cell that was calculated:
P-1; a 3.758, b 4.741, c 27.391, α 86.6, β 86.7, γ 89.8
In 2i 0.239 0.325 0.036
In 2i 0.270 0.139 0.934
In 2i 0.884 0.378 0.546
In 2i 0.592 0.105 0.429
Si 2i 0.835 0.269 0.781
Si 2i 0.686 0.224 0.170
Si 2i 0.795 0.477 0.873
Si 2i 0.142 0.197 0.272
Si 2i 0.378 0.294 0.678
Si 2i 0.104 0.406 0.363
Ni 2i 0.310 0.282 0.837
Ni 2i 0.346 0.036 0.755
Ni 2i 0.346 0.536 0.755
Ni 2i 0.202 0.038 0.132
Ni 2i 0.617 0.210 0.327
Ni 2i 0.894 0.108 0.641
In has 1 to 3 Si at 2.73–3.39 Å; Ni has 5 or 6 Si at 2.30–2.72 Å; Si–Si contacts of 2.57–2.58 Å.
Volume 15.20 Å³/atom. Energy +9.9 meV/atom.
By those neighbours, the In polyhedra share corners with one another and form chains; the Ni polyhedra share corners, edges and faces with one another and form sheets. All the bonds between cations and anions together form sheets.

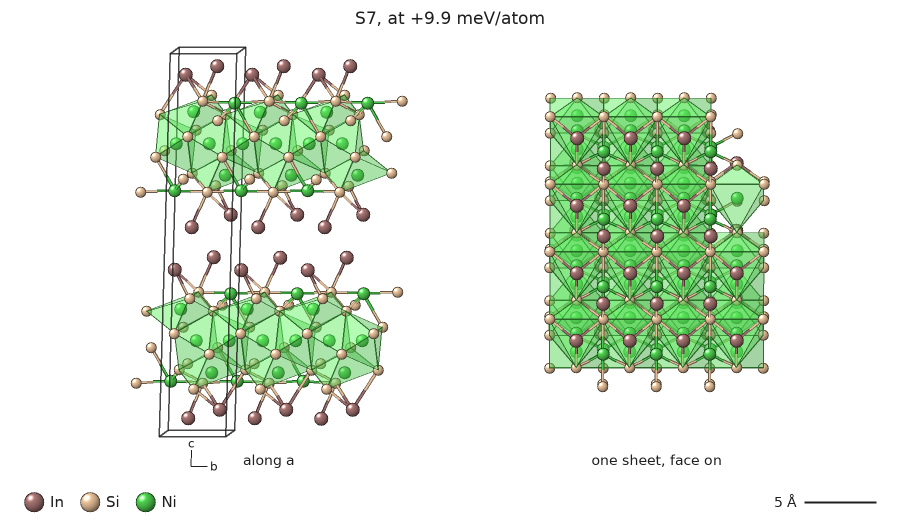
S7, at +9.9 meV/atom, seen along a (left) and as one sheet, face on (right), with its conventional cell outlined. Polyhedra are drawn round Ni where four to nine neighbours enclose it.

S8, with 32 atoms in the cell that was calculated:
P1; a 3.742, b 4.736, c 27.395, α 92.7, β 92.7, γ 90.3
In 0.131 0.776 0.484
In 0.637 0.325 0.511
In 0.121 0.079 0.015
In 0.644 0.547 0.986
In 0.761 0.308 0.879
In 0.524 0.776 0.093
In 0.009 0.316 0.122
In 0.244 0.847 0.907
Si 0.193 0.809 0.672
Si 0.577 0.797 0.330
Si 0.094 0.339 0.379
Si 0.675 0.319 0.620
Si 0.161 0.010 0.578
Si 0.610 0.064 0.421
Si 0.557 0.299 0.277
Si 0.212 0.322 0.724
Si 0.730 0.864 0.773
Si 0.039 0.760 0.228
Si 0.524 0.032 0.185
Si 0.245 0.588 0.815
Ni 0.674 0.817 0.617
Ni 0.098 0.845 0.386
Ni 0.702 0.078 0.697
Ni 0.702 0.577 0.697
Ni 0.608 0.547 0.419
Ni 0.160 0.499 0.577
Ni 0.036 0.251 0.222
Ni 0.734 0.369 0.779
Ni 0.067 0.549 0.303
Ni 0.067 0.049 0.304
Ni 0.244 0.071 0.811
Ni 0.525 0.550 0.190
In has 0 to 4 Si at 2.71–3.49 Å (uncounted ones from 3.45); Ni has 4 to 6 Si at 2.29–2.72 Å (uncounted ones from 2.77); Si–Si contacts of 2.57–2.58 Å.
Volume 15.14 Å³/atom. Energy +9.9 meV/atom.
By those neighbours, the In polyhedra share corners and edges with one another and form isolated groups and chains; the Ni polyhedra share corners, edges and faces with one another and form sheets. All the bonds between cations and anions together form isolated groups and sheets.

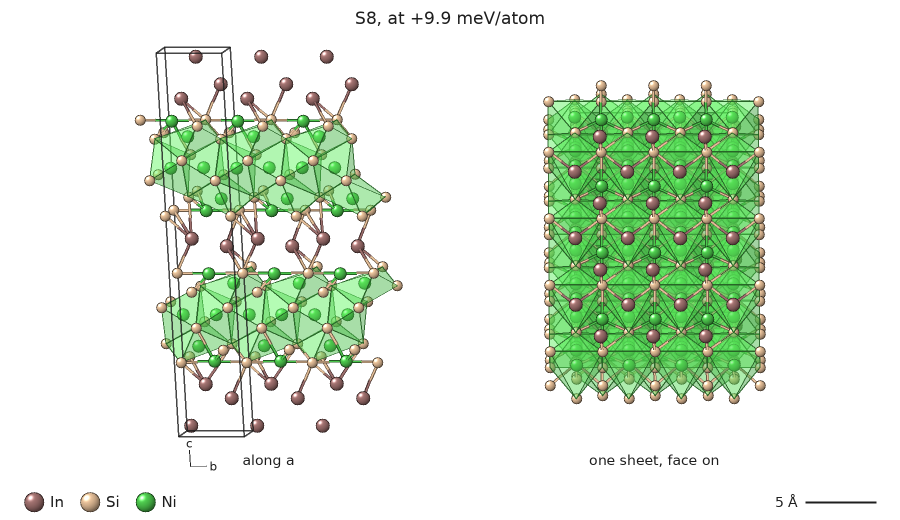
S8, at +9.9 meV/atom, seen along a (left) and as one sheet, face on (right), with its conventional cell outlined. Polyhedra are drawn round Ni where four to nine neighbours enclose it.

S9, with 16 atoms in the cell that was calculated:
P1; a 3.759, b 4.744, c 13.634, α 94.2, β 97.8, γ 90.0
In 0.238 0.925 0.927
In 0.816 0.271 0.079
In 0.347 0.780 0.138
In 0.709 0.454 0.870
Si 0.004 0.801 0.455
Si 0.055 0.324 0.559
Si 0.604 0.814 0.658
Si 0.452 0.248 0.350
Si 0.914 0.525 0.272
Si 0.146 0.120 0.743
Ni 0.447 0.750 0.340
Ni 0.611 0.314 0.672
Ni 0.529 0.049 0.506
Ni 0.528 0.548 0.504
Ni 0.142 0.635 0.736
Ni 0.909 0.040 0.264
In has 1 or 3 Si at 2.72–3.49 Å; Ni has 4 to 6 Si at 2.29–2.72 Å; Si–Si contacts of 2.56 Å.
Volume 15.01 Å³/atom. Energy +10.3 meV/atom.
By those neighbours, the In polyhedra share corners with one another and form chains; the Ni polyhedra share corners, edges and faces with one another and form sheets. All the bonds between cations and anions together form sheets.

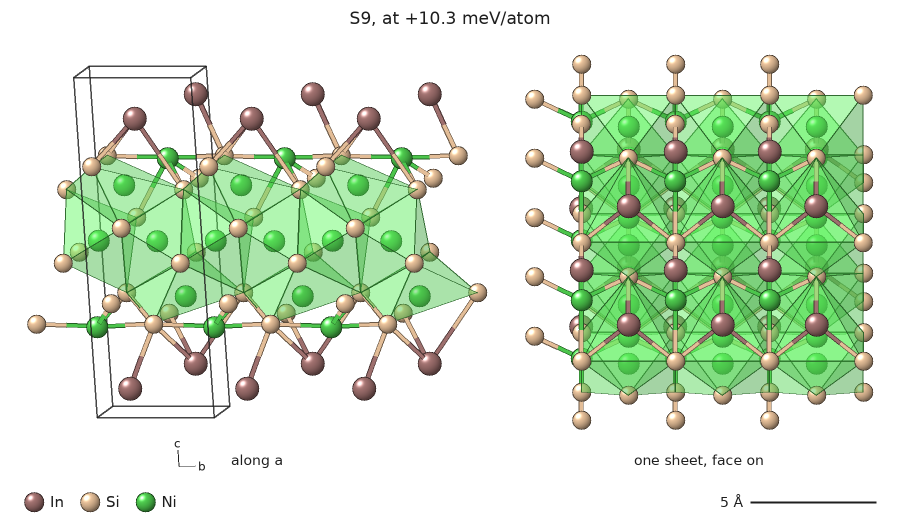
S9, at +10.3 meV/atom, seen along a (left) and as one sheet, face on (right), with its conventional cell outlined. Polyhedra are drawn round Ni where four to nine neighbours enclose it.

S10, with 64 atoms in the cell that was calculated:
P1; a 6.043, b 6.063, c 27.299, α 92.4, β 93.8, γ 103.3
In 0.260 0.985 0.486
In 0.250 0.516 0.515
In 0.255 0.545 0.011
In 0.133 0.983 0.979
In 0.207 0.803 0.873
In 0.800 0.688 0.085
In 0.284 0.742 0.124
In 0.691 0.804 0.905
In 0.761 0.485 0.486
In 0.750 0.017 0.515
In 0.647 0.998 0.012
In 0.739 0.469 0.980
In 0.703 0.266 0.872
In 0.277 0.197 0.085
In 0.806 0.203 0.122
In 0.220 0.338 0.904
Si 0.586 0.775 0.668
Si 0.926 0.726 0.333
Si 0.428 0.753 0.383
Si 0.082 0.749 0.619
Si 0.174 0.131 0.577
Si 0.336 0.371 0.425
Si 0.149 0.470 0.280
Si 0.356 0.038 0.721
Si 0.370 0.559 0.771
Si 0.141 0.946 0.230
Si 0.222 0.325 0.187
Si 0.276 0.176 0.811
Si 0.086 0.276 0.669
Si 0.425 0.224 0.334
Si 0.930 0.252 0.383
Si 0.582 0.249 0.619
Si 0.674 0.632 0.577
Si 0.835 0.871 0.425
Si 0.648 0.968 0.280
Si 0.866 0.528 0.721
Si 0.866 0.055 0.771
Si 0.644 0.444 0.234
Si 0.734 0.836 0.187
Si 0.760 0.687 0.811
Ni 0.330 0.495 0.612
Ni 0.178 0.007 0.390
Ni 0.230 0.657 0.695
Ni 0.972 0.900 0.694
Ni 0.094 0.612 0.423
Ni 0.416 0.890 0.579
Ni 0.389 0.693 0.223
Ni 0.121 0.812 0.777
Ni 0.286 0.848 0.307
Ni 0.536 0.597 0.307
Ni 0.557 0.480 0.153
Ni 0.973 0.585 0.194
Ni 0.832 0.997 0.612
Ni 0.678 0.507 0.390
Ni 0.721 0.149 0.695
Ni 0.477 0.405 0.693
Ni 0.594 0.112 0.422
Ni 0.915 0.391 0.578
Ni 0.893 0.191 0.225
Ni 0.617 0.305 0.776
Ni 0.788 0.347 0.308
Ni 0.037 0.098 0.307
Ni 0.029 0.419 0.808
Ni 0.479 0.091 0.193
In has 0 to 3 Si at 2.71–3.40 Å (uncounted ones from 3.41); Ni has 3 to 6 Si at 2.28–2.74 Å (uncounted ones from 2.75); Si–Si contacts of 2.47–2.58 Å.
Volume 15.15 Å³/atom. Energy +10.4 meV/atom.
By those neighbours, the In polyhedra share corners and edges with one another and form isolated groups and chains; the Ni polyhedra share corners, edges and faces with one another and form sheets. All the bonds between cations and anions together form isolated groups and sheets.

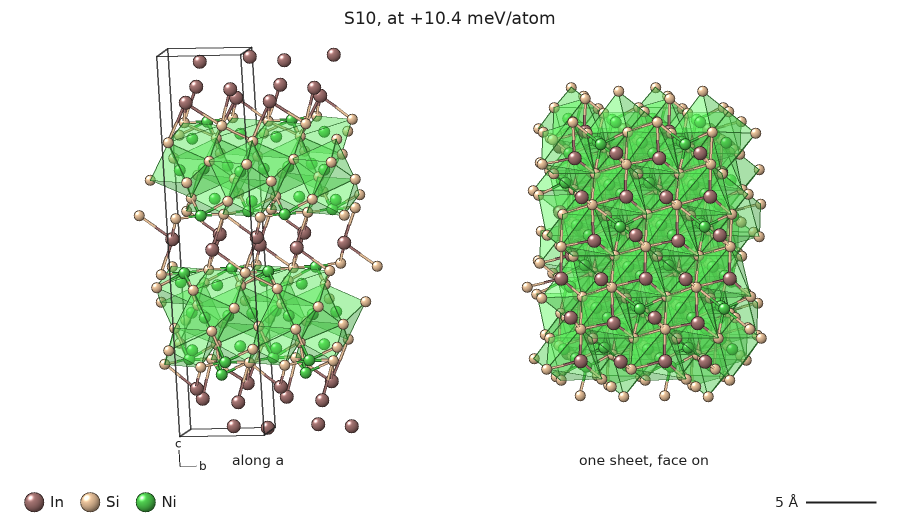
S10, at +10.4 meV/atom, seen along a (left) and as one sheet, face on (right), with its conventional cell outlined. Polyhedra are drawn round Ni where four to nine neighbours enclose it.

S11, with 64 atoms in the cell that was calculated:
P1; a 6.033, b 6.035, c 27.728, α 94.6, β 90.2, γ 103.2
In 0.830 0.868 0.969
In 0.508 0.922 0.557
In 0.033 0.973 0.579
In 0.347 0.837 0.941
In 0.002 0.381 0.458
In 0.750 0.492 0.043
In 0.252 0.506 0.072
In 0.057 0.879 0.433
In 0.330 0.368 0.969
In 0.073 0.487 0.557
In 0.568 0.439 0.581
In 0.847 0.337 0.941
In 0.567 0.946 0.458
In 0.250 0.992 0.043
In 0.752 0.006 0.072
In 0.522 0.414 0.435
Si 0.293 0.289 0.737
Si 0.549 0.060 0.789
Si 0.538 0.594 0.837
Si 0.272 0.786 0.687
Si 0.662 0.875 0.647
Si 0.437 0.216 0.879
Si 0.995 0.340 0.227
Si 0.751 0.609 0.278
Si 0.240 0.644 0.327
Si 0.974 0.835 0.176
Si 0.867 0.424 0.138
Si 0.138 0.264 0.367
Si 0.794 0.789 0.737
Si 0.049 0.560 0.789
Si 0.038 0.094 0.837
Si 0.773 0.286 0.687
Si 0.164 0.376 0.647
Si 0.937 0.716 0.879
Si 0.495 0.840 0.227
Si 0.251 0.109 0.278
Si 0.739 0.144 0.327
Si 0.474 0.335 0.176
Si 0.367 0.924 0.138
Si 0.639 0.766 0.367
Ni 0.521 0.535 0.682
Ni 0.288 0.848 0.844
Ni 0.164 0.932 0.763
Ni 0.414 0.682 0.762
Ni 0.694 0.957 0.876
Ni 0.421 0.119 0.649
Ni 0.226 0.581 0.171
Ni 0.989 0.897 0.332
Ni 0.367 0.481 0.252
Ni 0.116 0.731 0.251
Ni 0.896 0.507 0.365
Ni 0.125 0.164 0.133
Ni 0.021 0.035 0.682
Ni 0.788 0.348 0.844
Ni 0.664 0.432 0.763
Ni 0.914 0.181 0.762
Ni 0.194 0.457 0.876
Ni 0.921 0.619 0.649
Ni 0.726 0.081 0.171
Ni 0.489 0.397 0.333
Ni 0.866 0.981 0.252
Ni 0.616 0.231 0.251
Ni 0.396 0.006 0.365
Ni 0.625 0.664 0.133
In has 1 to 3 Si at 2.73–3.50 Å; Ni has 4 to 6 Si at 2.29–2.73 Å; Si–Si contacts of 2.56–2.58 Å.
Volume 15.30 Å³/atom. Energy +10.5 meV/atom.
By those neighbours, the In polyhedra share corners with one another and form chains; the Ni polyhedra share corners, edges and faces with one another and form sheets. All the bonds between cations and anions together form sheets.

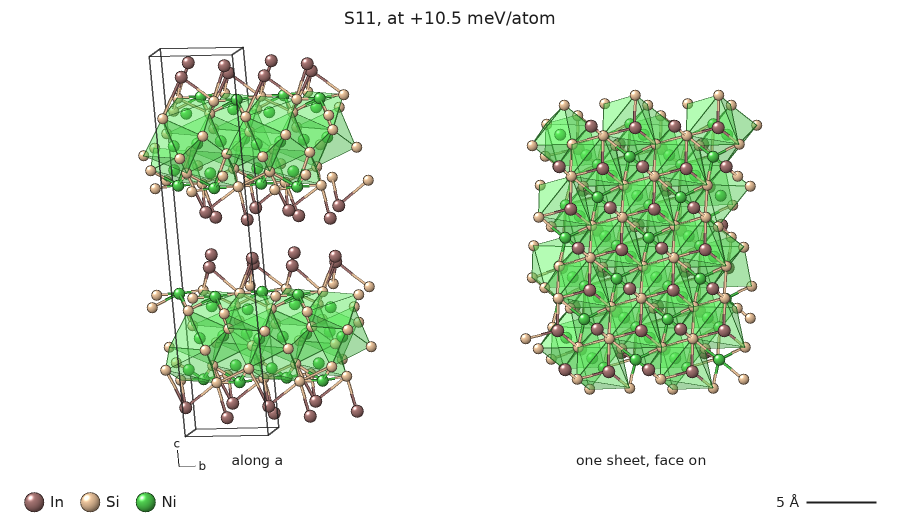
S11, at +10.5 meV/atom, seen along a (left) and as one sheet, face on (right), with its conventional cell outlined. Polyhedra are drawn round Ni where four to nine neighbours enclose it.

S12, with 32 atoms in the cell that was calculated:
P1; a 6.015, b 6.015, c 14.361, α 82.6, β 82.6, γ 76.7
In 0.731 0.293 0.097
In 0.841 0.279 0.903
In 0.813 0.812 0.858
In 0.242 0.242 0.142
In 0.293 0.731 0.097
In 0.280 0.840 0.903
In 0.346 0.345 0.855
In 0.774 0.774 0.145
Si 0.133 0.632 0.551
Si 0.908 0.408 0.449
Si 0.416 0.415 0.353
Si 0.593 0.592 0.647
Si 0.968 0.467 0.726
Si 0.830 0.331 0.274
Si 0.633 0.132 0.551
Si 0.408 0.908 0.449
Si 0.917 0.916 0.353
Si 0.092 0.092 0.647
Si 0.467 0.968 0.726
Si 0.331 0.830 0.274
Ni 0.839 0.839 0.658
Ni 0.169 0.168 0.342
Ni 0.514 0.513 0.499
Ni 0.263 0.262 0.501
Ni 0.087 0.587 0.277
Ni 0.226 0.725 0.722
Ni 0.339 0.339 0.658
Ni 0.668 0.668 0.342
Ni 0.014 0.013 0.499
Ni 0.763 0.763 0.501
Ni 0.588 0.087 0.277
Ni 0.726 0.226 0.723
In has 1 to 3 Si at 2.73–3.47 Å; Ni has 4 or 6 Si at 2.29–2.43 Å; Si–Si contacts of 2.57 Å.
Volume 15.59 Å³/atom. Energy +10.6 meV/atom.
By those neighbours, the In polyhedra share corners with one another and form chains; the Ni polyhedra share corners, edges and faces with one another and form sheets. All the bonds between cations and anions together form sheets.

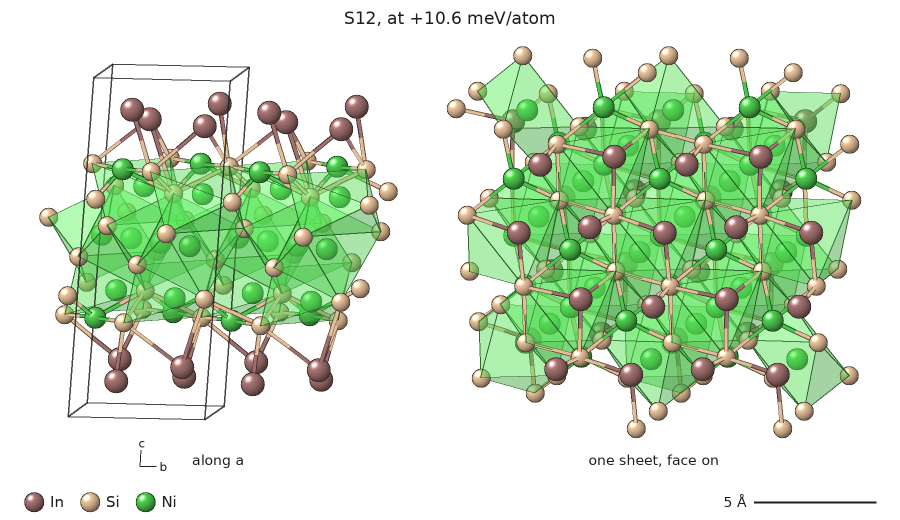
S12, at +10.6 meV/atom, seen along a (left) and as one sheet, face on (right), with its conventional cell outlined. Polyhedra are drawn round Ni where four to nine neighbours enclose it.

S13, with 32 atoms in the cell that was calculated:
C2/m; a 9.431, b 7.476, c 14.208, α 90.0, β 96.5, γ 90.0
In 8j 0.291 0.719 0.596
In 4i 0.523 0.000 0.644
In 4i 0.055 0.000 0.641
Si 8j 0.388 0.750 0.051
Si 4i 0.359 0.000 0.852
Si 8j 0.298 0.751 0.228
Si 4i 0.860 0.000 0.852
Ni 4i 0.390 0.000 0.158
Ni 2b 0.500 0.000 0.000
Ni 4i 0.750 0.000 0.000
Ni 8j 0.446 0.750 0.778
Ni 4i 0.890 0.000 0.158
Ni 2a 0.000 0.000 0.000
In has 1 to 3 Si at 2.73–3.49 Å; Ni has 5 or 6 Si at 2.29–2.73 Å; Si–Si contacts of 2.57 Å.
Volume 15.55 Å³/atom. Energy +10.7 meV/atom.
By those neighbours, the In polyhedra share corners with one another and form chains; the Ni polyhedra share corners, edges and faces with one another and form sheets. All the bonds between cations and anions together form sheets.

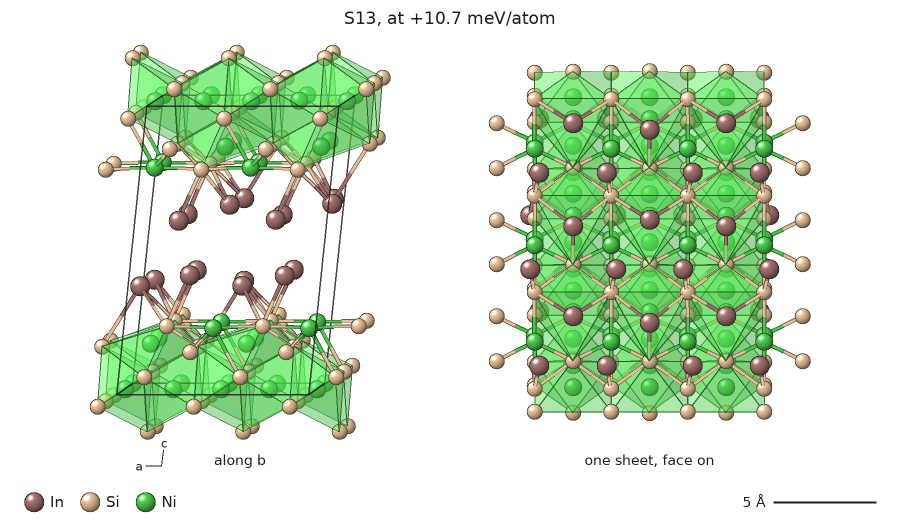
S13, at +10.7 meV/atom, seen along b (left) and as one sheet, face on (right), with its conventional cell outlined. Polyhedra are drawn round Ni where four to nine neighbours enclose it.

S14, with 32 atoms in the cell that was calculated:
P1; a 3.746, b 4.729, c 27.765, α 92.8, β 93.8, γ 90.0
In 0.730 0.962 0.031
In 0.909 0.585 0.443
In 0.411 0.094 0.419
In 0.242 0.509 0.059
In 0.017 0.620 0.543
In 0.199 0.258 0.957
In 0.687 0.746 0.928
In 0.517 0.142 0.567
Si 0.841 0.004 0.263
Si 0.816 0.488 0.211
Si 0.292 0.944 0.162
Si 0.365 0.486 0.312
Si 0.885 0.787 0.352
Si 0.772 0.220 0.121
Si 0.112 0.655 0.774
Si 0.087 0.142 0.723
Si 0.563 0.595 0.673
Si 0.637 0.139 0.824
Si 0.155 0.443 0.862
Si 0.043 0.873 0.633
Ni 0.368 0.986 0.318
Ni 0.289 0.439 0.156
Ni 0.328 0.232 0.237
Ni 0.329 0.732 0.237
Ni 0.773 0.736 0.124
Ni 0.884 0.301 0.350
Ni 0.639 0.645 0.829
Ni 0.560 0.092 0.668
Ni 0.600 0.886 0.748
Ni 0.600 0.386 0.749
Ni 0.045 0.389 0.636
Ni 0.157 0.961 0.867
In has 1 to 3 Si at 2.72–3.50 Å (uncounted ones from 3.56); Ni has 4 to 6 Si at 2.29–2.74 Å; Si–Si contacts of 2.56–2.58 Å.
Volume 15.32 Å³/atom. Energy +10.7 meV/atom.
By those neighbours, the In polyhedra share corners with one another and form chains; the Ni polyhedra share corners, edges and faces with one another and form sheets. All the bonds between cations and anions together form sheets.

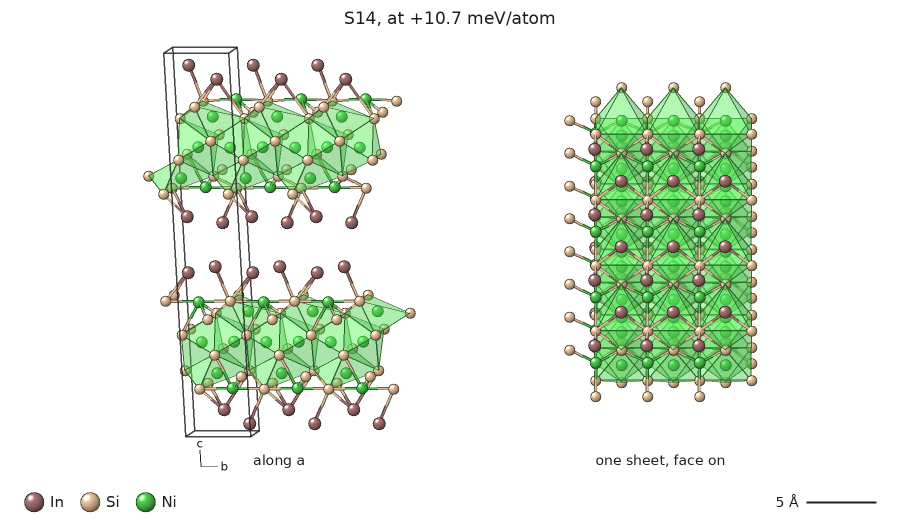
S14, at +10.7 meV/atom, seen along a (left) and as one sheet, face on (right), with its conventional cell outlined. Polyhedra are drawn round Ni where four to nine neighbours enclose it.

S15, with 16 atoms in the cell that was calculated:
C2; a 28.408, b 4.716, c 3.733, α 90.0, β 90.1, γ 90.0
In 4c 0.549 0.428 0.488
In 4c 0.928 0.414 0.006
Si 4c 0.776 0.460 0.501
Si 4c 0.677 0.492 0.999
Si 4c 0.863 0.702 0.502
Ni 4c 0.829 0.493 0.001
Ni 4c 0.750 0.224 0.000
Ni 4c 0.639 0.687 0.498
In has 1 or 2 Si at 2.72–2.96 Å; Ni has 4 or 6 Si at 2.29–2.43 Å; Si–Si contacts of 2.57 Å.
Volume 15.63 Å³/atom. Energy +10.9 meV/atom.
By those neighbours, the In polyhedra share corners with one another and form chains; the Ni polyhedra share corners, edges and faces with one another and form sheets. All the bonds between cations and anions together form sheets.

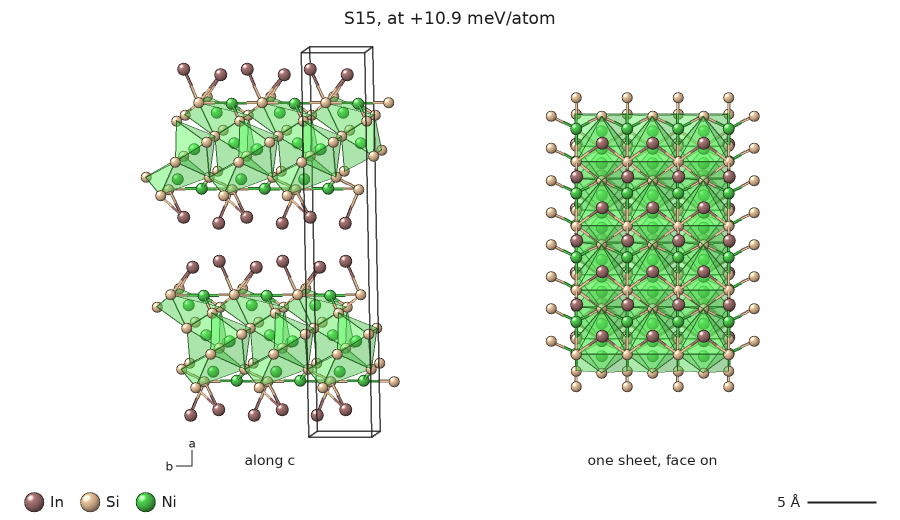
S15, at +10.9 meV/atom, seen along c (left) and as one sheet, face on (right), with its conventional cell outlined. Polyhedra are drawn round Ni where four to nine neighbours enclose it.

S16, with 16 atoms in the cell that was calculated:
P2/m; a 4.715, b 3.738, c 14.235, α 90.0, β 96.4, γ 90.0
In 2n 0.085 0.500 0.097
In 2m 0.580 0.000 0.143
Si 2n 0.275 0.500 0.551
Si 2m 0.220 0.000 0.352
Si 2n 0.094 0.500 0.728
Ni 2m 0.279 0.000 0.658
Ni 1g 0.500 0.000 0.500
Ni 1c 0.000 0.000 0.500
Ni 2n 0.394 0.500 0.279
In has 1 or 2 Si at 2.73–2.93 Å; Ni has 5 or 6 Si at 2.29–2.73 Å; Si–Si contacts of 2.57 Å.
Volume 15.58 Å³/atom. Energy +11.0 meV/atom.
By those neighbours, the In polyhedra share corners with one another and form chains; the Ni polyhedra share corners, edges and faces with one another and form sheets. All the bonds between cations and anions together form sheets.

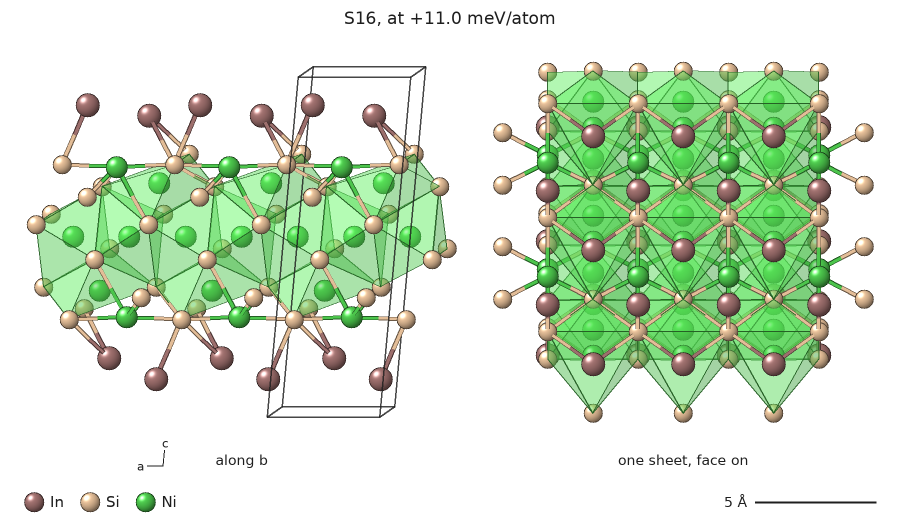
S16, at +11.0 meV/atom, seen along b (left) and as one sheet, face on (right), with its conventional cell outlined. Polyhedra are drawn round Ni where four to nine neighbours enclose it.

S17, with 16 atoms in the cell that was calculated:
P-1; a 3.738, b 4.715, c 14.226, α 96.4, β 90.4, γ 90.1
In 2i 0.031 0.915 0.404
In 2i 0.484 0.580 0.643
Si 2i 0.999 0.725 0.949
Si 2i 0.504 0.780 0.148
Si 2i 0.995 0.906 0.772
Ni 2i 0.497 0.721 0.842
Ni 1e 0.500 0.500 0.000
Ni 1d 0.500 0.000 0.000
Ni 2i 0.005 0.606 0.221
In has 1 or 2 Si at 2.73–2.95 Å; Ni has 5 or 6 Si at 2.29–2.73 Å; Si–Si contacts of 2.57 Å.
Volume 15.57 Å³/atom. Energy +11.0 meV/atom.
By those neighbours, the In polyhedra share corners with one another and form chains; the Ni polyhedra share corners, edges and faces with one another and form sheets. All the bonds between cations and anions together form sheets.

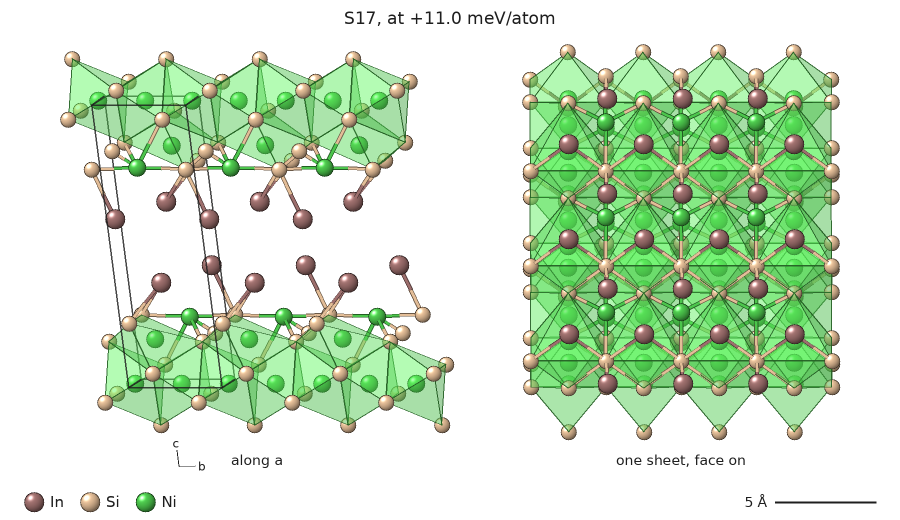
S17, at +11.0 meV/atom, seen along a (left) and as one sheet, face on (right), with its conventional cell outlined. Polyhedra are drawn round Ni where four to nine neighbours enclose it.

S18, with 64 atoms in the cell that was calculated:
P1; a 3.759, b 9.455, c 27.465, α 98.4, β 92.4, γ 90.2
In 0.761 0.397 0.517
In 0.253 0.611 0.487
In 0.645 0.830 0.976
In 0.187 0.118 0.014
In 0.140 0.279 0.125
In 0.363 0.506 0.907
In 0.874 0.723 0.872
In 0.639 0.492 0.095
In 0.760 0.894 0.516
In 0.253 0.111 0.487
In 0.701 0.334 0.983
In 0.162 0.596 0.016
In 0.148 0.771 0.126
In 0.365 0.008 0.903
In 0.871 0.229 0.874
In 0.665 0.000 0.097
Si 0.704 0.575 0.333
Si 0.309 0.447 0.670
Si 0.794 0.642 0.623
Si 0.220 0.361 0.384
Si 0.734 0.236 0.426
Si 0.279 0.769 0.577
Si 0.323 0.678 0.717
Si 0.687 0.311 0.280
Si 0.171 0.526 0.231
Si 0.839 0.481 0.765
Si 0.353 0.853 0.810
Si 0.658 0.149 0.188
Si 0.705 0.075 0.334
Si 0.308 0.927 0.669
Si 0.793 0.148 0.619
Si 0.220 0.860 0.383
Si 0.734 0.736 0.425
Si 0.279 0.271 0.578
Si 0.324 0.198 0.720
Si 0.688 0.811 0.280
Si 0.173 0.027 0.231
Si 0.841 0.976 0.769
Si 0.354 0.356 0.812
Si 0.659 0.650 0.188
Ni 0.223 0.616 0.390
Ni 0.791 0.392 0.613
Ni 0.196 0.443 0.307
Ni 0.197 0.193 0.308
Ni 0.281 0.530 0.582
Ni 0.733 0.477 0.424
Ni 0.841 0.732 0.774
Ni 0.168 0.269 0.224
Ni 0.152 0.868 0.043
Ni 0.816 0.804 0.693
Ni 0.659 0.410 0.194
Ni 0.352 0.594 0.803
Ni 0.223 0.116 0.390
Ni 0.790 0.889 0.612
Ni 0.196 0.943 0.307
Ni 0.196 0.693 0.307
Ni 0.280 0.030 0.580
Ni 0.733 0.976 0.423
Ni 0.843 0.236 0.775
Ni 0.170 0.769 0.225
Ni 0.816 0.062 0.694
Ni 0.816 0.320 0.694
Ni 0.662 0.909 0.195
Ni 0.354 0.094 0.807
In has 0 to 3 Si at 2.69–3.46 Å (uncounted ones from 3.42); Ni has 0 to 6 Si at 2.27–2.71 Å (uncounted ones from 2.76); Si–Si contacts of 2.38–2.58 Å.
Volume 15.07 Å³/atom. Energy +11.0 meV/atom.
By those neighbours, the In polyhedra share corners and edges with one another and form isolated groups and chains; the Ni polyhedra share corners, edges and faces with one another and form isolated groups and sheets. All the bonds between cations and anions together form isolated groups and sheets.

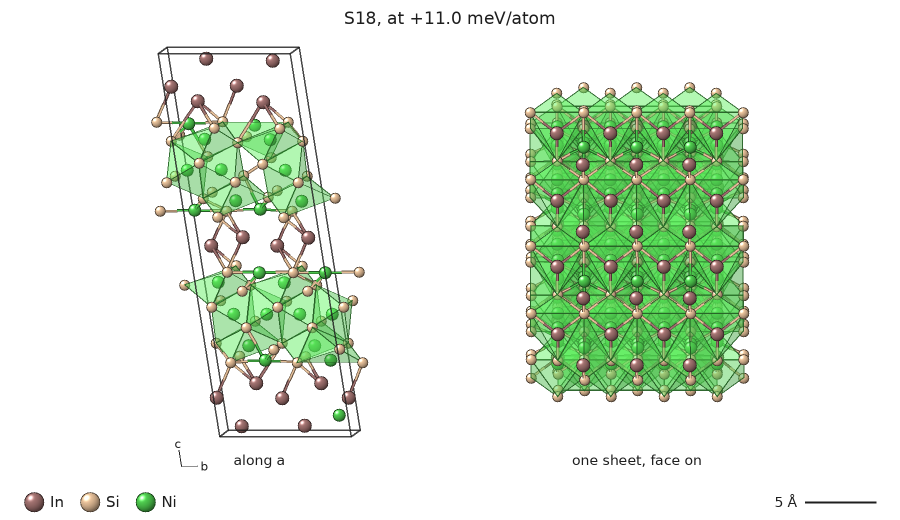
S18, at +11.0 meV/atom, seen along a (left) and as one sheet, face on (right), with its conventional cell outlined. Polyhedra are drawn round Ni where four to nine neighbours enclose it.

S19, with 16 atoms in the cell that was calculated:
P-1; a 3.743, b 4.715, c 14.050, α 94.9, β 91.2, γ 90.4
In 2i 0.456 0.611 0.640
In 2i 0.920 0.122 0.591
Si 2i 0.996 0.729 0.948
Si 2i 0.512 0.770 0.149
Si 2i 0.983 0.923 0.770
Ni 2i 0.490 0.732 0.841
Ni 1e 0.500 0.500 0.000
Ni 1d 0.500 0.000 0.000
Ni 2i 0.017 0.590 0.223
In has 1 or 2 Si at 2.75–2.95 Å; Ni has 5 or 6 Si at 2.29–2.73 Å; Si–Si contacts of 2.56–2.58 Å.
Volume 15.44 Å³/atom. Energy +11.2 meV/atom.
By those neighbours, the In polyhedra share corners with one another and form chains; the Ni polyhedra share corners, edges and faces with one another and form sheets. All the bonds between cations and anions together form sheets.

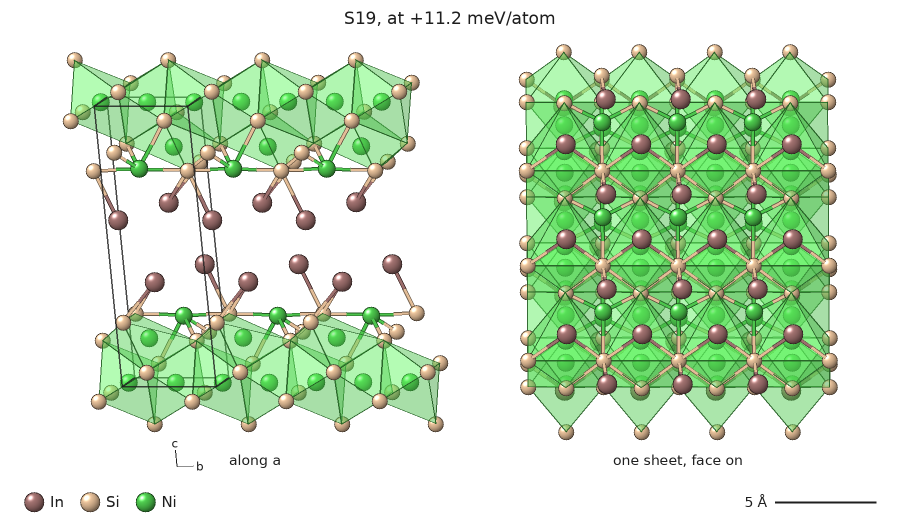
S19, at +11.2 meV/atom, seen along a (left) and as one sheet, face on (right), with its conventional cell outlined. Polyhedra are drawn round Ni where four to nine neighbours enclose it.

S20, with 64 atoms in the cell that was calculated:
P1; a 6.023, b 6.023, c 27.845, α 93.7, β 91.1, γ 103.2
In 0.028 0.163 0.432
In 0.796 0.763 0.047
In 0.761 0.249 0.069
In 0.031 0.674 0.459
In 0.720 0.672 0.948
In 0.944 0.303 0.535
In 0.947 0.814 0.562
In 0.238 0.704 0.925
In 0.528 0.663 0.432
In 0.234 0.200 0.046
In 0.293 0.716 0.071
In 0.531 0.174 0.459
In 0.283 0.235 0.948
In 0.444 0.802 0.535
In 0.447 0.314 0.562
In 0.771 0.171 0.923
Si 0.028 0.560 0.226
Si 0.279 0.334 0.277
Si 0.800 0.338 0.327
Si 0.006 0.057 0.177
Si 0.894 0.650 0.136
Si 0.911 0.747 0.366
Si 0.697 0.641 0.718
Si 0.957 0.408 0.769
Si 0.949 0.940 0.818
Si 0.174 0.639 0.667
Si 0.064 0.230 0.629
Si 0.849 0.558 0.858
Si 0.528 0.060 0.226
Si 0.779 0.834 0.277
Si 0.300 0.838 0.327
Si 0.507 0.557 0.177
Si 0.393 0.149 0.136
Si 0.411 0.247 0.366
Si 0.197 0.141 0.718
Si 0.457 0.907 0.769
Si 0.448 0.440 0.818
Si 0.674 0.139 0.667
Si 0.564 0.730 0.629
Si 0.350 0.059 0.858
Ni 0.753 0.307 0.171
Ni 0.050 0.090 0.332
Ni 0.903 0.198 0.252
Ni 0.653 0.447 0.252
Ni 0.154 0.506 0.369
Ni 0.152 0.394 0.139
Ni 0.925 0.885 0.662
Ni 0.199 0.693 0.823
Ni 0.071 0.780 0.743
Ni 0.320 0.531 0.742
Ni 0.107 0.300 0.856
Ni 0.822 0.470 0.624
Ni 0.253 0.808 0.172
Ni 0.550 0.591 0.332
Ni 0.403 0.698 0.252
Ni 0.153 0.948 0.252
Ni 0.654 0.006 0.369
Ni 0.651 0.893 0.139
Ni 0.426 0.385 0.662
Ni 0.698 0.193 0.823
Ni 0.571 0.281 0.743
Ni 0.820 0.031 0.742
Ni 0.607 0.801 0.856
Ni 0.322 0.970 0.624
In has 1 to 3 Si at 2.72–3.51 Å; Ni has 4 to 6 Si at 2.29–2.74 Å; Si–Si contacts of 2.55–2.57 Å; Ni–Ni contacts of 2.36 Å.
Volume 15.32 Å³/atom. Energy +11.3 meV/atom.
By those neighbours, the In polyhedra share corners with one another and form chains; the Ni polyhedra share corners, edges and faces with one another and form sheets. All the bonds between cations and anions together form sheets.

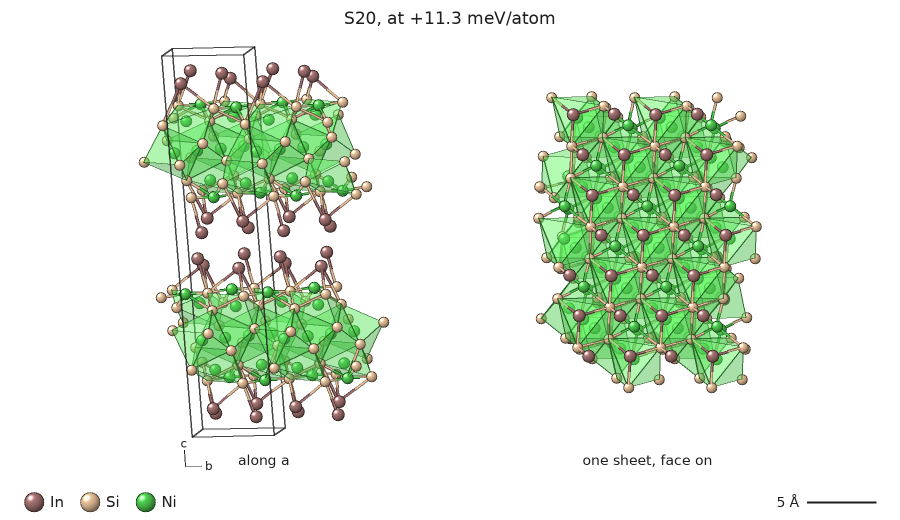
S20, at +11.3 meV/atom, seen along a (left) and as one sheet, face on (right), with its conventional cell outlined. Polyhedra are drawn round Ni where four to nine neighbours enclose it.

S21, with 64 atoms in the cell that was calculated:
P1; a 3.753, b 4.764, c 54.148, α 89.0, β 88.2, γ 89.9
In 0.419 0.085 0.252
In 0.913 0.626 0.267
In 0.520 0.571 0.020
In 0.676 0.296 0.483
In 0.836 0.777 0.447
In 0.008 0.230 0.055
In 0.502 0.775 0.072
In 0.341 0.256 0.428
In 0.140 0.317 0.734
In 0.634 0.859 0.748
In 0.196 0.809 0.500
In 0.025 0.017 0.000
In 0.044 0.788 0.945
In 0.722 0.467 0.537
In 0.222 0.001 0.553
In 0.536 0.370 0.967
Si 0.378 0.550 0.344
Si 0.954 0.162 0.175
Si 0.443 0.684 0.200
Si 0.890 0.028 0.318
Si 0.399 0.316 0.297
Si 0.933 0.396 0.221
Si 0.967 0.683 0.149
Si 0.365 0.025 0.371
Si 0.854 0.538 0.394
Si 0.478 0.164 0.124
Si 0.988 0.449 0.102
Si 0.553 0.163 0.921
Si 0.098 0.781 0.825
Si 0.675 0.395 0.657
Si 0.164 0.916 0.682
Si 0.610 0.259 0.800
Si 0.120 0.547 0.779
Si 0.654 0.628 0.703
Si 0.687 0.916 0.630
Si 0.086 0.263 0.851
Si 0.574 0.774 0.876
Si 0.199 0.396 0.606
Si 0.708 0.684 0.584
Si 0.063 0.480 0.900
Ni 0.891 0.521 0.315
Ni 0.441 0.190 0.204
Ni 0.872 0.789 0.356
Ni 0.873 0.288 0.356
Ni 0.934 0.877 0.220
Ni 0.399 0.834 0.298
Ni 0.480 0.654 0.121
Ni 0.853 0.046 0.397
Ni 0.460 0.923 0.162
Ni 0.460 0.423 0.162
Ni 0.347 0.751 0.412
Ni 0.987 0.967 0.106
Ni 0.612 0.753 0.797
Ni 0.162 0.422 0.685
Ni 0.592 0.019 0.838
Ni 0.592 0.519 0.838
Ni 0.655 0.109 0.702
Ni 0.119 0.066 0.780
Ni 0.200 0.889 0.602
Ni 0.572 0.280 0.879
Ni 0.181 0.156 0.644
Ni 0.181 0.656 0.644
Ni 0.064 0.965 0.898
Ni 0.708 0.201 0.587
In has 0 to 3 Si at 2.71–3.44 Å (uncounted ones from 3.42); Ni has 3 to 7 Si at 2.29–2.70 Å (uncounted ones from 2.76); Si–Si contacts of 2.58–2.59 Å; In–Ni contacts of 2.51 Å.
Volume 15.12 Å³/atom. Energy +11.5 meV/atom.

S22, with 32 atoms in the cell that was calculated:
P1; a 3.739, b 4.721, c 27.885, α 88.3, β 86.2, γ 90.0
In 0.809 0.866 0.432
In 0.505 0.032 0.047
In 0.991 0.544 0.071
In 0.295 0.357 0.459
In 0.542 0.047 0.947
In 0.753 0.642 0.535
In 0.238 0.133 0.562
In 0.056 0.567 0.923
Si 0.412 0.468 0.226
Si 0.387 0.946 0.277
Si 0.861 0.462 0.328
Si 0.936 0.949 0.177
Si 0.456 0.243 0.137
Si 0.343 0.165 0.366
Si 0.661 0.056 0.717
Si 0.635 0.549 0.768
Si 0.111 0.008 0.817
Si 0.186 0.535 0.667
Si 0.705 0.834 0.629
Si 0.591 0.291 0.857
Ni 0.939 0.446 0.172
Ni 0.859 0.960 0.332
Ni 0.899 0.705 0.252
Ni 0.899 0.206 0.252
Ni 0.341 0.648 0.370
Ni 0.455 0.758 0.140
Ni 0.188 0.040 0.662
Ni 0.108 0.506 0.823
Ni 0.148 0.290 0.743
Ni 0.148 0.789 0.742
Ni 0.592 0.806 0.855
Ni 0.707 0.351 0.624
In has 1 to 3 Si at 2.72–3.51 Å (uncounted ones from 3.57); Ni has 4 to 6 Si at 2.29–2.74 Å; Si–Si contacts of 2.55–2.57 Å.
Volume 15.34 Å³/atom. Energy +11.5 meV/atom.

S23, with 64 atoms in the cell that was calculated:
P1; a 3.766, b 9.528, c 27.238, α 97.6, β 91.5, γ 90.3
In 0.764 0.398 0.516
In 0.262 0.615 0.488
In 0.783 0.866 0.988
In 0.262 0.150 0.019
In 0.192 0.299 0.126
In 0.329 0.503 0.912
In 0.835 0.714 0.877
In 0.709 0.517 0.094
In 0.765 0.897 0.517
In 0.261 0.111 0.486
In 0.783 0.366 0.985
In 0.260 0.644 0.019
In 0.191 0.799 0.126
In 0.327 0.988 0.913
In 0.840 0.205 0.880
In 0.706 0.018 0.095
Si 0.730 0.586 0.334
Si 0.293 0.437 0.662
Si 0.787 0.644 0.624
Si 0.240 0.369 0.384
Si 0.749 0.242 0.425
Si 0.276 0.771 0.580
Si 0.307 0.698 0.728
Si 0.718 0.325 0.280
Si 0.208 0.543 0.231
Si 0.816 0.498 0.789
Si 0.327 0.856 0.816
Si 0.699 0.168 0.188
Si 0.729 0.086 0.333
Si 0.297 0.929 0.671
Si 0.786 0.143 0.621
Si 0.240 0.869 0.384
Si 0.750 0.743 0.426
Si 0.275 0.265 0.576
Si 0.309 0.190 0.725
Si 0.718 0.824 0.281
Si 0.207 0.043 0.231
Si 0.821 0.981 0.775
Si 0.332 0.350 0.821
Si 0.699 0.669 0.188
Ni 0.243 0.625 0.391
Ni 0.783 0.385 0.610
Ni 0.224 0.456 0.307
Ni 0.224 0.206 0.307
Ni 0.279 0.534 0.583
Ni 0.748 0.482 0.424
Ni 0.819 0.739 0.783
Ni 0.205 0.286 0.224
Ni 0.800 0.561 0.702
Ni 0.802 0.810 0.698
Ni 0.700 0.430 0.194
Ni 0.306 0.442 0.746
Ni 0.242 0.124 0.390
Ni 0.783 0.888 0.615
Ni 0.224 0.956 0.307
Ni 0.224 0.706 0.308
Ni 0.278 0.027 0.581
Ni 0.748 0.982 0.423
Ni 0.827 0.237 0.780
Ni 0.205 0.786 0.225
Ni 0.804 0.059 0.698
Ni 0.797 0.306 0.692
Ni 0.699 0.929 0.194
Ni 0.330 0.095 0.811
In has 0 to 3 Si at 2.68–3.44 Å (uncounted ones from 3.38); Ni has 4 to 6 Si at 2.24–2.74 Å (uncounted ones from 2.76); Si–Si contacts of 2.55–2.59 Å.
Volume 15.13 Å³/atom. Energy +11.7 meV/atom.

S24, with 32 atoms in the cell that was calculated:
P-1; a 3.744, b 4.720, c 27.619, α 90.8, β 93.1, γ 90.2
In 2i 0.782 0.651 0.066
In 2i 0.730 0.848 0.962
In 2i 0.086 0.923 0.570
In 2i 0.394 0.604 0.454
Si 2i 0.346 0.612 0.222
Si 2i 0.175 0.918 0.829
Si 2i 0.309 0.370 0.132
Si 2i 0.633 0.897 0.727
Si 2i 0.886 0.633 0.323
Si 2i 0.597 0.650 0.636
Ni 2i 0.823 0.584 0.166
Ni 2i 0.144 0.141 0.753
Ni 2i 0.145 0.642 0.753
Ni 2i 0.692 0.114 0.872
Ni 2i 0.110 0.862 0.672
Ni 2i 0.402 0.835 0.360
In has 1 to 3 Si at 2.75–3.51 Å (uncounted ones from 3.59); Ni has 4 to 6 Si at 2.29–2.72 Å; Si–Si contacts of 2.55–2.58 Å.
Volume 15.23 Å³/atom. Energy +11.7 meV/atom.

The lowest state's formation energy from the elements is -0.283 eV per atom. It lies at +75.9 meV/atom against the lowest mixture of the competing phases that were tried. At 0 K in this potential, In2Ni3Si3 is unstable against decomposition into SiNi and In. In this potential, at 100, 200, 300, 450, 600, 750 and 900 K In2Ni3Si3 is unstable, and would split into In and SiNi.
